# Isotope shifts of the vibrations: FeCuNiO3, polymorph F1

The nominal charges in FeCuNiO3 are Fe +2, Cu +2, Ni +2 and O -2.

## Ordering F1-4 (P1)

It stands for 65% of the polymorph at 300 K. Its modes are its own, so what follows isn't averaged with other orderings.

The modes are from r²SCAN+rVV10 with a Hubbard U of 9.79 eV on Cu, 3.96 eV on Fe and 4.46 eV on Ni, in our DFT code. The log of the vibrations tells of the spins and the U.

Changing an isotope changes the masses and leaves the force constants alone, so the shifts show which atoms each line belongs to. The dynamical matrix was built again from the force constants that were calculated for the vibrations at Γ, with each of the elements below in turn given another mass, and modes were paired by the overlap of their eigenvectors. A star marks a pair whose squared overlap is under 0.7, where the new mass mixes neighbouring modes and the shift means little. The masses are physical constants.

| Element | Usual mass (amu) | Substituted mass (amu) |
| --- | --- | --- |
| O | 15.999 | 17.999 |
| Fe | 55.845 | 56.935 |
| Ni | 58.693 | 61.928 |
| Cu | 63.546 | 64.928 |

| cm⁻¹ | Symmetry | O's share (%), and shift with ¹⁸O (cm⁻¹) | Fe's share (%), and shift with ⁵⁷Fe (cm⁻¹) | Ni's share (%), and shift with ⁶²Ni (cm⁻¹) | Cu's share (%), and shift with ⁶⁵Cu (cm⁻¹) |
| --- | --- | --- | --- | --- | --- |
| 26.1 | A | 30, -0.48 | 44, -0.11 | 20, -0.14 | 6, -0.02 |
| 26.3 | A | 30, -0.48 | 44, -0.11 | 20, -0.14 | 6, -0.02 |
| 56.2 | A | 1, -0.02 | 4, -0.02 | 0, 0.00 | 95, -0.57 |
| 57.0 | A | 1, -0.03 | 3, -0.02 | 0, -0.01 | 95, -0.58 |
| 57.1 | A | 1, -0.03 | 3, -0.02 | 1, -0.01 | 96, -0.58 |
| 62.6 | A | 2, -0.09 | 4, -0.02 | 3, -0.05 | 92, -0.62 |
| 62.8 | A | 2, -0.09 | 4, -0.02 | 2, -0.04 | 92, -0.63 |
| 63.7 | A | 4, -0.17 | 7, -0.05 | 5, -0.09 | 85, -0.59 |
| 64.4 | A | 4, -0.12 | 7, -0.04 | 5, -0.08 | 84, -0.56 |
| 65.3 | A | 7, -0.28 | 12, -0.07 | 10, -0.17 | 71, -0.50 |
| 73.7 | A | 1, -0.02 | 0, 0.00 | 0, -0.01 | 99, -0.78 |
| 74.5 | A | 0, -0.02 | 0, 0.00 | 0, -0.01 | 99, -0.79 |
| 76.3 | A | 1, -0.04 | 1, 0.00 | 1, -0.02 | 98, -0.80 |
| 76.7 | A | 1, -0.04 | 0, 0.00 | 1, -0.02 | 98, -0.80 |
| 79.3 | A | 1, -0.04 | 1, -0.01 | 0, -0.01 | 97, -0.83 |
| 79.8 | A | 1, -0.04 | 2, -0.01 | 0, -0.01 | 97, -0.83 |
| 93.0 | A | 9, -0.51 | 19, -0.17 | 7, -0.18 | 65, -0.65 |
| 93.3 | A | 9, -0.50 | 18, -0.17 | 7, -0.18 | 65, -0.65 |
| 97.1 | A | 13, -0.77 | 30, -0.29 | 20, -0.54 | 36, -0.37 |
| 98.6 | A | 14, -0.82 | 27, -0.26 | 24, -0.64 | 35, -0.37 |
| 136.2 | A | 16, -1.39 | 41, -0.54 | 40, -1.50 | 2, -0.03 |
| 141.6 | A | 16, -1.43 | 30, -0.42 | 52, -1.99 | 2, -0.03 |
| 146.2 | A | 13, -1.22 | 62, -0.88 | 9, -0.48 | 15, -0.28 |
| 147.2 | A | 12, -1.12 | 60, -0.87 | 11, -0.38 | 17, -0.25 |
| 148.5 | A | 11, -1.05 | 60, -0.88 | 4, -0.15 | 25, -0.40 |
| 149.1 | A | 11, -1.06 | 61, -0.89 | 6, -0.20 | 22, -0.35 |
| 152.5 | A | 13, -1.29 | 63, -0.93 | 19, -0.82 | 4, -0.06 |
| 159.0 | A | 15, -1.49 | 11, -0.17 | 42, -1.90 | 33, -0.57 |
| 159.9 | A | 15, -1.56 | 33, -0.53 | 39, -1.75 | 13, -0.23 |
| 161.7 | A | 16, -1.63 | 27, -0.41 | 56, -2.37 | 1, -0.02 |
| 163.1 | A | 10, -0.99 | 65, -1.02 | 14, -0.68 | 11, -0.20 |
| 165.1 | A | 10, -1.08 | 61, -1.00 | 9, -0.20 | 20, -0.36 |
| 166.1 | A | 15, -1.53 | 21, -0.31 | 61, -2.87 | 2, -0.04 |
| 172.0 | A | 10, -1.09 | 27, -0.45 | 46, -2.23 | 17, -0.31 |
| 173.8 | A | 12, -1.33 | 25, -0.44 | 35, -1.78 | 28, -0.53 |
| 177.9 | A | 16, -1.84 | 17, -0.30 | 65, -3.12 | 1, -0.01 |
| 179.1 | A | 13, -1.47 | 28, -0.47 | 54, -2.59 | 5, -0.11 |
| 182.7 | A | 9, -0.99 | 28, -0.49 | 53, -2.72 | 10, -0.20 |
| 183.8 | A | 10, -1.15 | 25, -0.43 | 47, -1.99* | 18, -0.37 |
| 185.6 | A | 8, -0.91 | 4, -0.07 | 88, -4.64* | 0, -0.01 |
| 187.5 | A | 8, -1.00 | 2, -0.04 | 90, -4.46 | 0, 0.00 |
| 189.4 | A | 9, -1.15 | 5, -0.18* | 85, -4.36 | 1, -0.06 |
| 189.9 | A | 12, -1.53* | 52, -1.47* | 24, -2.51* | 12, -0.35* |
| 190.1 | A | 12, -1.15* | 53, -0.37* | 25, -0.15* | 10, -0.08 |
| 190.5 | A | 13, -1.69* | 83, -1.59 | 3, -0.05 | 1, -0.02 |
| 191.0 | A | 14, -1.64 | 83, -1.45* | 3, -0.07 | 0, -0.01 |
| 193.0 | A | 10, -1.24 | 16, -0.29 | 44, -2.44 | 30, -0.62 |
| 199.6 | A | 11, -1.35 | 25, -0.48 | 31, -1.95 | 33, -0.72 |
| 201.3 | A | 11, -1.35 | 23, -0.44 | 31, -1.61 | 36, -0.76 |
| 204.2 | A | 11, -1.35 | 21, -0.39 | 36, -1.67 | 32, -0.69 |
| 206.9 | A | 11, -1.39 | 21, -0.40 | 33, -1.58 | 36, -0.78 |
| 217.1 | A | 8, -1.14 | 8, -0.17 | 55, -3.03 | 28, -0.64 |
| 219.9 | A | 9, -1.17 | 2, -0.05 | 65, -3.65 | 24, -0.55 |
| 222.8 | A | 8, -1.10 | 4, -0.08 | 68, -3.81 | 20, -0.47 |
| 268.2 | A | 8, -1.63 | 6, -0.15 | 83, -5.93 | 4, -0.11 |
| 270.2 | A | 7, -1.35 | 6, -0.17 | 83, -6.00 | 4, -0.12 |
| 272.1 | A | 5, -1.27 | 6, -0.17 | 85, -6.15 | 3, -0.10 |
| 285.4 | A | 13, 0.00* | 36, -1.00 | 42, -3.23 | 9, -0.28 |
| 292.1 | A | 12, -1.31 | 26, -0.74 | 16, -1.20 | 46, -1.43 |
| 296.5 | A | 91, -15.84 | 3, -0.07 | 5, -0.42 | 1, -0.04 |
| 297.2 | A | 82, -16.94* | 6, -0.18 | 8, -0.60 | 4, -0.12 |
| 312.2 | A | 27, -8.08* | 18, -0.55 | 46, -3.96 | 9, -0.31 |
| 318.7 | A | 47, -10.98* | 16, -0.55 | 32, -2.96 | 5, -0.17 |
| 319.4 | A | 86, -16.51* | 4, -0.10 | 9, -0.67 | 1, -0.03 |
| 326.5 | A | 32, -7.68 | 32, -1.02 | 29, -2.67 | 7, -0.25 |
| 331.4 | A | 60, -7.79* | 11, -0.34 | 27, -2.31 | 3, -0.10 |
| 331.8 | A | 69, -11.26* | 9, -0.26 | 21, -1.56 | 2, -0.06 |
| 338.2 | A | 8, -1.61 | 31, -1.03 | 42, -4.79* | 20, -0.85 |
| 339.5 | A | 14, 0.38* | 33, -1.05 | 38, -2.23 | 15, -0.42 |
| 343.1 | A | 49, -12.55* | 13, -0.44 | 34, -2.99 | 4, -0.12 |
| 349.4 | A | 60, -15.30* | 14, -0.50 | 24, -2.24 | 2, -0.09 |
| 352.1 | A | 47, -8.15* | 25, -0.83 | 25, -2.11 | 3, -0.12 |
| 359.1 | A | 38, -7.95* | 40, -1.38 | 20, -1.78 | 2, -0.08 |
| 361.0 | A | 67, -13.40 | 33, -1.14 | 0, -0.01 | 0, -0.01 |
| 362.2 | A | 68, -13.42 | 32, -1.13 | 0, -0.02 | 0, -0.01 |
| 363.8 | A | 98, -20.72* | 1, -0.04 | 1, -0.09 | 0, -0.01 |
| 364.0 | A | 97, -20.81* | 2, -0.05 | 0, -0.03 | 0, -0.01 |
| 364.4 | A | 98, -20.84 | 1, -0.04 | 0, -0.03 | 0, -0.01 |
| 365.4 | A | 93, -19.11 | 3, -0.09 | 4, -0.34 | 0, -0.01 |
| 374.0 | A | 87, -16.79* | 9, -0.36 | 4, -0.37 | 0, 0.00 |
| 375.0 | A | 91, -18.97* | 4, -0.19 | 4, -0.48 | 0, 0.00 |
| 375.8 | A | 96, -21.76* | 1, -0.05 | 2, -0.14 | 0, 0.00 |
| 376.3 | A | 96, -21.52 | 3, -0.10 | 1, -0.10 | 0, -0.01 |
| 378.7 | A | 76, -13.66* | 17, -0.63 | 7, -0.67 | 0, -0.01 |
| 380.7 | A | 84, -18.71* | 8, -0.35 | 8, -0.74 | 0, -0.01 |
| 385.7 | A | 16, -3.42 | 75, -2.69 | 2, -0.21 | 6, -0.26 |
| 386.4 | A | 23, -2.78 | 68, -2.66 | 2, -0.26 | 6, -0.25 |
| 388.2 | A | 13, -3.55 | 77, -2.86 | 3, -0.24 | 8, -0.31 |
| 389.7 | A | 79, -19.80 | 12, -0.27 | 7, -0.72 | 2, -0.06 |
| 406.9 | A | 92, -21.05 | 2, -0.07 | 6, -0.61 | 0, -0.01 |
| 413.9 | A | 91, -21.10 | 2, -0.10 | 7, -0.73 | 0, -0.01 |
| 416.0 | A | 86, -20.32 | 13, -0.53 | 1, -0.07 | 0, 0.00 |
| 416.6 | A | 86, -20.49 | 12, -0.50 | 1, -0.17 | 0, -0.01 |
| 417.6 | A | 86, -20.47 | 12, -0.48 | 2, -0.23 | 0, 0.00 |
| 418.8 | A | 90, -21.00 | 4, -0.15 | 6, -0.52 | 0, -0.01 |
| 427.8 | A | 81, -19.52 | 4, -0.15 | 15, -1.73 | 0, -0.01 |
| 428.4 | A | 80, -19.49 | 4, -0.15 | 16, -1.78 | 0, 0.00 |
| 440.2 | A | 83, -20.99 | 7, -0.30 | 8, -0.93 | 1, -0.06 |
| 442.4 | A | 84, -21.66* | 7, -0.31 | 8, -0.91 | 1, -0.05 |
| 444.7 | A | 89, -22.23* | 4, -0.17 | 5, -0.62 | 1, -0.07 |
| 449.0 | A | 85, -21.73 | 6, -0.25 | 8, -0.90 | 1, -0.04 |
| 454.0 | A | 92, -23.75 | 5, -0.23 | 2, -0.26 | 1, -0.04 |
| 455.7 | A | 87, -21.89 | 10, -0.43 | 3, -0.34 | 0, -0.02 |
| 458.2 | A | 89, -23.03 | 9, -0.39 | 2, -0.29 | 0, -0.01 |
| 458.7 | A | 87, -22.09 | 13, -0.54 | 0, -0.02 | 0, -0.01 |
| 458.9 | A | 86, -21.97 | 13, -0.58 | 0, -0.01 | 0, -0.01 |
| 459.6 | A | 89, -22.42 | 10, -0.43 | 1, -0.05 | 0, -0.02 |
| 462.2 | A | 86, -22.62 | 11, -0.49 | 3, -0.30 | 0, 0.00 |
| 477.7 | A | 89, -24.35 | 8, -0.35 | 3, -0.35 | 1, -0.04 |
| 479.8 | A | 85, -23.28 | 14, -0.62 | 1, -0.11 | 0, -0.01 |
| 480.8 | A | 87, -23.78 | 10, -0.45 | 3, -0.32 | 1, -0.05 |
| 487.7 | A | 95, -26.40 | 1, -0.07 | 3, -0.45 | 1, -0.03 |
| 490.2 | A | 86, -24.91 | 5, -0.24 | 7, -1.00 | 1, -0.08 |
| 493.6 | A | 91, -25.62* | 3, -0.15 | 4, -0.51 | 1, -0.06 |
| 496.2 | A | 94, -25.45* | 2, -0.08 | 4, -0.42 | 1, -0.05 |
| 504.8 | A | 94, -27.18 | 2, -0.10 | 0, -0.01 | 3, -0.19 |
| 505.2 | A | 95, -27.23* | 2, -0.08 | 0, -0.01 | 3, -0.17 |
| 505.8 | A | 96, -27.56 | 1, -0.05 | 0, -0.01 | 3, -0.17 |
| 532.3 | A | 97, -29.33 | 2, -0.08 | 2, -0.25 | 0, 0.00 |
| 541.5 | A | 97, -29.93 | 2, -0.11 | 1, -0.12 | 0, -0.01 |
| 555.3 | A | 94, -29.95 | 3, -0.13 | 3, -0.39 | 0, -0.02 |
| 561.8 | A | 95, -30.30 | 3, -0.17 | 2, -0.26 | 0, -0.03 |
| 562.5 | A | 95, -30.41 | 2, -0.13 | 1, -0.16 | 2, -0.11 |
| 566.5 | A | 94, -30.28 | 5, -0.27 | 1, -0.11 | 0, -0.02 |
| 570.2 | A | 94, -30.73 | 3, -0.16 | 1, -0.15 | 2, -0.10 |
| 586.5 | A | 95, -31.76 | 4, -0.21 | 0, -0.07 | 1, -0.05 |
| 587.2 | A | 96, -32.17 | 3, -0.16 | 1, -0.09 | 1, -0.04 |
| 589.2 | A | 95, -31.93 | 4, -0.21 | 1, -0.08 | 1, -0.04 |
| 590.5 | A | 94, -31.52 | 4, -0.25 | 1, -0.09 | 1, -0.06 |
| 601.1 | A | 97, -33.09 | 3, -0.14 | 0, -0.02 | 1, -0.05 |
| 604.0 | A | 96, -32.96 | 4, -0.20 | 0, -0.04 | 0, -0.03 |
| 629.9 | A | 87, -30.94 | 1, -0.05 | 0, -0.03 | 12, -0.82 |
| 630.4 | A | 87, -30.95 | 1, -0.06 | 0, -0.03 | 12, -0.82 |
| 632.3 | A | 87, -31.25 | 1, -0.07 | 0, -0.03 | 11, -0.77 |
| 638.2 | A | 86, -31.20 | 2, -0.12 | 0, -0.03 | 12, -0.80 |
| 639.0 | A | 86, -31.22 | 2, -0.11 | 0, -0.02 | 12, -0.81 |
| 640.5 | A | 86, -31.28 | 2, -0.12 | 0, -0.01 | 12, -0.81 |
| 669.2 | A | 83, -32.70 | 5, -0.34 | 2, -0.35 | 10, -0.70 |
| 672.8 | A | 88, -32.80 | 10, -0.62 | 1, -0.19 | 0, -0.01 |
| 678.9 | A | 94, -36.58 | 4, -0.26 | 1, -0.24 | 0, -0.03 |
| 727.8 | A | 88, -36.20 | 1, -0.08 | 0, -0.08 | 11, -0.83 |

For a small change of mass, or a mode that the element dominates, and unless the mode mixes with a near one of its own symmetry, a shift is close to ω[√(1 − s(1 − m/m′)) − 1], where m and m′ are the two masses and s is the element's share of the kinetic energy. That is exact for a diatomic molecule, and for any mode to first order in the change of mass. For the mode at 679 cm⁻¹ (A) with ¹⁸O that is 678.9 × [√(1 − 0.944 × 0.1111) − 1] = -36.58 cm⁻¹, against -36.58 from the whole matrix. The shifts are harmonic, and leave out the change of volume and the disorder of a mixture of isotopes.

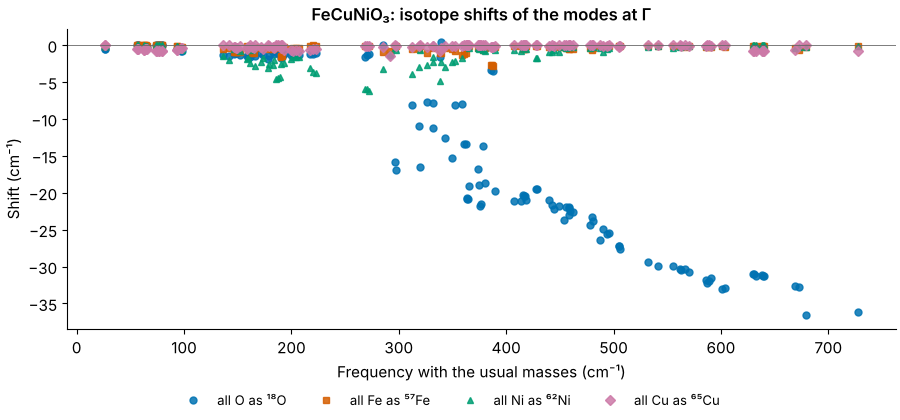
How far each real mode at Γ of ordering F1-4 (P1) moves when all atoms of one element are given another isotope's mass.

## Ordering F1-1 (P2_1/m)

It stands for 25% of the polymorph at 300 K. Its modes are its own, so what follows isn't averaged with other orderings.

The modes are from r²SCAN+rVV10 with a Hubbard U of 9.79 eV on Cu, 3.96 eV on Fe and 4.46 eV on Ni, in our DFT code. The log of the vibrations tells of the spins and the U.

Changing an isotope changes the masses and leaves the force constants alone, so the shifts show which atoms each line belongs to. The dynamical matrix was built again from the force constants that were calculated for the vibrations at Γ, with each of the elements below in turn given another mass, and modes were paired by the overlap of their eigenvectors. A star marks a pair whose squared overlap is under 0.7, where the new mass mixes neighbouring modes and the shift means little. The masses are physical constants.

| Element | Usual mass (amu) | Substituted mass (amu) |
| --- | --- | --- |
| O | 15.999 | 17.999 |
| Fe | 55.845 | 56.935 |
| Ni | 58.693 | 61.928 |
| Cu | 63.546 | 64.928 |

| cm⁻¹ | Symmetry | O's share (%), and shift with ¹⁸O (cm⁻¹) | Fe's share (%), and shift with ⁵⁷Fe (cm⁻¹) | Ni's share (%), and shift with ⁶²Ni (cm⁻¹) | Cu's share (%), and shift with ⁶⁵Cu (cm⁻¹) |
| --- | --- | --- | --- | --- | --- |
| 26.2 | Au | 30, -0.48 | 45, -0.11 | 20, -0.14 | 6, -0.02 |
| 26.2 | Bu | 30, -0.48 | 44, -0.11 | 20, -0.14 | 6, -0.02 |
| 57.2 | Ag | 1, -0.03 | 3, -0.02 | 1, -0.01 | 96, -0.59 |
| 63.6 | Bg | 9, -0.35 | 16, -0.10 | 11, -0.19 | 64, -0.44 |
| 64.5 | Bu | 1, -0.02 | 1, -0.01 | 0, -0.01 | 98, -0.67 |
| 64.8 | Ag | 9, -0.36 | 13, -0.08 | 13, -0.23 | 65, -0.45 |
| 76.1 | Au | 1, -0.04 | 1, 0.00 | 1, -0.02 | 98, -0.80 |
| 77.2 | Bg | 1, -0.04 | 0, 0.00 | 1, -0.02 | 98, -0.81 |
| 93.0 | Au | 9, -0.50 | 19, -0.17 | 7, -0.17 | 65, -0.65 |
| 93.4 | Bu | 9, -0.50 | 18, -0.16 | 7, -0.18 | 66, -0.66 |
| 96.6 | Bg | 13, -0.75 | 31, -0.29 | 20, -0.53 | 36, -0.37 |
| 99.0 | Ag | 14, -0.85 | 25, -0.24 | 26, -0.69 | 35, -0.37 |
| 136.8 | Au | 16, -1.37 | 47, -0.62 | 36, -1.33 | 2, -0.02 |
| 144.7 | Bu | 16, -1.47 | 18, -0.25 | 65, -2.52 | 2, -0.02 |
| 147.4 | Ag | 11, -1.06 | 53, -0.76 | 8, -0.37 | 28, -0.45 |
| 159.2 | Bg | 16, -1.58 | 35, -0.54 | 48, -2.02 | 1, -0.02 |
| 159.6 | Ag | 15, -1.54 | 14, -0.21 | 38, -1.72 | 32, -0.56 |
| 161.0 | Bu | 18, -1.84 | 30, -0.47 | 38, -1.66 | 14, -0.25 |
| 165.9 | Au | 15, -1.61 | 15, -0.24 | 68, -2.99 | 1, -0.02 |
| 176.2 | Ag | 8, -0.92 | 56, -0.96 | 24, -1.04 | 12, -0.22 |
| 177.6 | Bu | 12, -1.37 | 23, -0.40 | 30, -1.48 | 35, -0.70 |
| 187.7 | Bg | 8, -0.97 | 2, -0.03 | 90, -4.50 | 0, 0.00 |
| 190.3 | Bg | 14, -1.65 | 86, -1.57 | 0, -0.01 | 0, -0.01 |
| 195.5 | Ag | 7, -0.86 | 26, -0.48 | 49, -2.70 | 18, -0.39 |
| 199.1 | Bu | 13, -1.63 | 23, -0.44 | 28, -1.41 | 36, -0.75 |
| 220.4 | Ag | 8, -1.08 | 9, -0.19 | 58, -3.20 | 25, -0.58 |
| 268.1 | Ag | 11, -2.22 | 6, -0.16 | 80, -5.75 | 4, -0.10 |
| 284.3 | Bu | 10, -1.96 | 38, -1.03 | 43, -3.31 | 9, -0.27 |
| 292.3 | Ag | 10, -1.96 | 27, -0.76 | 16, -1.20 | 47, -1.47 |
| 302.6 | Bg | 96, -16.68 | 1, -0.02 | 3, -0.25 | 0, 0.00 |
| 305.3 | Au | 90, -15.77 | 0, 0.00 | 10, -0.81 | 0, 0.00 |
| 316.3 | Ag | 80, -14.16 | 3, -0.08 | 16, -1.38 | 1, -0.05 |
| 322.9 | Bu | 17, -5.45 | 34, -1.05 | 36, -3.19 | 13, -0.45 |
| 335.7 | Bu | 31, -8.73* | 25, -0.86 | 24, -1.97 | 21, -0.78 |
| 343.2 | Bu | 43, -3.86* | 20, -0.60 | 23, -2.04 | 14, -0.45 |
| 344.8 | Ag | 15, -2.68 | 34, -1.15 | 48, -4.30 | 3, -0.11 |
| 361.1 | Au | 73, -12.61* | 27, -0.99 | 0, -0.06 | 0, -0.01 |
| 361.4 | Bu | 66, -13.56 | 33, -1.16 | 0, -0.01 | 0, -0.01 |
| 363.3 | Au | 87, -20.57* | 6, -0.16 | 7, -0.73 | 0, 0.00 |
| 366.0 | Au | 91, -18.73* | 2, -0.05 | 7, -0.52 | 0, -0.01 |
| 375.4 | Ag | 97, -21.21 | 2, -0.12 | 0, -0.02 | 0, -0.01 |
| 375.8 | Bg | 100, -21.41 | 0, 0.00 | 0, -0.03 | 0, 0.00 |
| 376.6 | Bu | 88, -18.45 | 4, -0.14 | 7, -0.71 | 0, -0.02 |
| 384.6 | Bg | 92, -20.06 | 1, -0.02 | 8, -0.76 | 0, 0.00 |
| 386.2 | Ag | 13, -3.33 | 78, -2.87 | 3, -0.30 | 7, -0.27 |
| 414.2 | Ag | 92, -21.64 | 2, -0.08 | 5, -0.52 | 1, -0.03 |
| 416.9 | Bg | 86, -20.28 | 14, -0.54 | 0, -0.06 | 0, 0.00 |
| 428.9 | Au | 80, -19.48 | 4, -0.15 | 16, -1.83 | 0, 0.00 |
| 429.9 | Bg | 80, -19.60 | 4, -0.18 | 15, -1.71 | 0, 0.00 |
| 446.7 | Ag | 88, -22.62 | 5, -0.20 | 6, -0.64 | 2, -0.10 |
| 450.6 | Bu | 81, -20.71 | 12, -0.51 | 7, -0.77 | 1, -0.03 |
| 457.8 | Ag | 86, -22.01 | 11, -0.47 | 3, -0.30 | 0, 0.00 |
| 459.0 | Ag | 87, -22.16 | 13, -0.54 | 0, -0.01 | 0, -0.02 |
| 460.2 | Au | 86, -22.50 | 11, -0.49 | 3, -0.32 | 0, 0.00 |
| 461.3 | Bg | 86, -22.59 | 11, -0.47 | 3, -0.36 | 0, 0.00 |
| 489.2 | Bu | 82, -23.24 | 6, -0.26 | 10, -1.38 | 2, -0.11 |
| 498.2 | Bu | 94, -26.21 | 0, -0.02 | 5, -0.54 | 1, -0.06 |
| 504.7 | Bu | 96, -27.47 | 1, -0.05 | 0, -0.02 | 3, -0.18 |
| 558.9 | Ag | 94, -30.08 | 2, -0.12 | 3, -0.47 | 0, -0.03 |
| 564.2 | Ag | 93, -29.88 | 6, -0.31 | 1, -0.15 | 0, -0.02 |
| 565.0 | Bu | 95, -30.60 | 3, -0.19 | 1, -0.16 | 1, -0.03 |
| 588.3 | Bu | 97, -32.54 | 2, -0.12 | 1, -0.09 | 0, -0.02 |
| 591.2 | Ag | 93, -31.40 | 5, -0.27 | 1, -0.14 | 1, -0.05 |
| 629.3 | Bu | 86, -30.81 | 1, -0.05 | 0, -0.03 | 13, -0.85 |
| 637.9 | Ag | 86, -31.08 | 2, -0.12 | 0, -0.02 | 12, -0.82 |
| 669.2 | Bu | 82, -32.18* | 7, -0.46 | 2, -0.32 | 9, -0.68 |
| 673.0 | Bu | 90, -33.35* | 9, -0.52 | 1, -0.21 | 1, -0.03 |
| 679.1 | Ag | 95, -36.65 | 4, -0.25 | 1, -0.23 | 0, -0.02 |
| 728.0 | Ag | 88, -36.19 | 1, -0.08 | 0, -0.09 | 11, -0.83 |

For a small change of mass, or a mode that the element dominates, and unless the mode mixes with a near one of its own symmetry, a shift is close to ω[√(1 − s(1 − m/m′)) − 1], where m and m′ are the two masses and s is the element's share of the kinetic energy. That is exact for a diatomic molecule, and for any mode to first order in the change of mass. For the mode at 679 cm⁻¹ (Ag) with ¹⁸O that is 679.1 × [√(1 − 0.945 × 0.1111) − 1] = -36.65 cm⁻¹, against -36.65 from the whole matrix. The shifts are harmonic, and leave out the change of volume and the disorder of a mixture of isotopes.

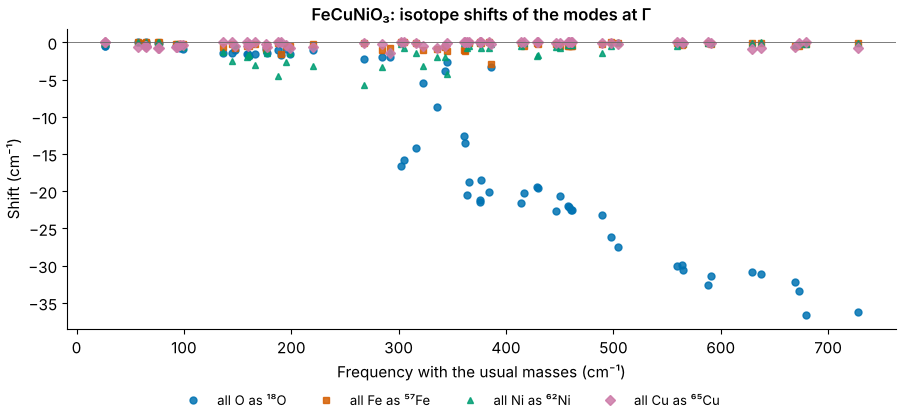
How far each real mode at Γ of ordering F1-1 (P2_1/m) moves when all atoms of one element are given another isotope's mass.

## Ordering F1-5 (C2/m)

It stands for 10% of the polymorph at 300 K. Its modes are its own, so what follows isn't averaged with other orderings.

The modes are from r²SCAN+rVV10 with a Hubbard U of 9.79 eV on Cu, 3.96 eV on Fe and 4.46 eV on Ni, in our DFT code. The log of the vibrations tells of the spins and the U.

Changing an isotope changes the masses and leaves the force constants alone, so the shifts show which atoms each line belongs to. The dynamical matrix was built again from the force constants that were calculated for the vibrations at Γ, with each of the elements below in turn given another mass, and modes were paired by the overlap of their eigenvectors. A star marks a pair whose squared overlap is under 0.7, where the new mass mixes neighbouring modes and the shift means little. The masses are physical constants.

| Element | Usual mass (amu) | Substituted mass (amu) |
| --- | --- | --- |
| O | 15.999 | 17.999 |
| Fe | 55.845 | 56.935 |
| Ni | 58.693 | 61.928 |
| Cu | 63.546 | 64.928 |

| cm⁻¹ | Symmetry | O's share (%), and shift with ¹⁸O (cm⁻¹) | Fe's share (%), and shift with ⁵⁷Fe (cm⁻¹) | Ni's share (%), and shift with ⁶²Ni (cm⁻¹) | Cu's share (%), and shift with ⁶⁵Cu (cm⁻¹) |
| --- | --- | --- | --- | --- | --- |
| 25.7 | Au | 30, -0.47 | 45, -0.11 | 20, -0.14 | 6, -0.02 |
| 26.2 | Bu | 30, -0.48 | 44, -0.11 | 20, -0.14 | 6, -0.02 |
| 57.1 | Ag | 1, -0.03 | 3, -0.02 | 0, -0.01 | 96, -0.59 |
| 63.3 | Bg | 9, -0.35 | 17, -0.11 | 10, -0.18 | 64, -0.44 |
| 63.9 | Bu | 1, -0.02 | 1, -0.01 | 0, -0.01 | 97, -0.67 |
| 65.0 | Ag | 9, -0.36 | 13, -0.08 | 13, -0.23 | 65, -0.46 |
| 75.7 | Au | 1, -0.04 | 1, -0.01 | 1, -0.02 | 98, -0.79 |
| 76.9 | Bg | 1, -0.04 | 0, 0.00 | 1, -0.02 | 98, -0.81 |
| 92.7 | Au | 9, -0.51 | 19, -0.17 | 7, -0.18 | 65, -0.65 |
| 93.3 | Bu | 9, -0.50 | 18, -0.16 | 7, -0.19 | 66, -0.65 |
| 96.1 | Bg | 12, -0.73 | 33, -0.30 | 18, -0.49 | 36, -0.37 |
| 99.2 | Ag | 14, -0.86 | 26, -0.25 | 26, -0.69 | 34, -0.36 |
| 132.0 | Au | 16, -1.33 | 47, -0.61 | 34, -1.24 | 2, -0.03 |
| 143.9 | Bu | 16, -1.43 | 20, -0.28 | 62, -2.41 | 2, -0.03 |
| 148.6 | Ag | 11, -1.06 | 60, -0.87 | 3, -0.11 | 26, -0.42 |
| 158.8 | Bg | 17, -1.66 | 34, -0.52 | 48, -2.00 | 1, -0.02 |
| 160.3 | Bu | 17, -1.72 | 24, -0.38 | 44, -1.94 | 14, -0.25 |
| 160.5 | Ag | 17, -1.65 | 13, -0.21 | 34, -1.57 | 36, -0.63 |
| 168.0 | Au | 15, -1.61 | 13, -0.21 | 71, -3.14 | 1, -0.01 |
| 168.2 | Bu | 13, -1.35 | 29, -0.47 | 32, -1.45 | 27, -0.50 |
| 184.8 | Ag | 8, -0.88 | 51, -0.91 | 27, -1.29 | 15, -0.30 |
| 188.4 | Au | 8, -1.00 | 1, -0.03 | 90, -4.52 | 0, 0.00 |
| 190.5 | Bg | 14, -1.66 | 86, -1.58 | 0, -0.01 | 0, -0.01 |
| 194.4 | Bu | 9, -1.10 | 19, -0.36 | 48, -2.63 | 23, -0.49 |
| 202.4 | Ag | 13, -1.61 | 34, -0.67 | 17, -0.87 | 36, -0.77 |
| 219.4 | Bu | 8, -1.09 | 1, -0.03 | 68, -3.79 | 23, -0.53 |
| 265.6 | Bu | 6, -1.08 | 6, -0.15 | 84, -5.98 | 4, -0.11 |
| 286.3 | Bu | 9, -1.71 | 38, -1.06 | 43, -3.32 | 9, -0.29 |
| 289.4 | Bg | 97, -16.03 | 0, 0.00 | 3, -0.24 | 0, 0.00 |
| 291.8 | Ag | 14, -1.06 | 24, -0.68 | 17, -1.24 | 46, -1.45 |
| 297.3 | Ag | 81, -15.64 | 13, -0.36 | 1, -0.05 | 6, -0.17 |
| 326.2 | Ag | 18, -3.35 | 31, -0.96 | 45, -3.89 | 6, -0.21 |
| 331.9 | Au | 78, -14.73 | 0, 0.00 | 22, -1.88 | 0, 0.00 |
| 338.1 | Bu | 8, 0.37* | 37, -1.23 | 22, -1.90 | 33, -1.19 |
| 341.4 | Bu | 23, -10.72* | 21, -0.71 | 51, -4.66 | 5, -0.16 |
| 345.4 | Bg | 99, -19.56 | 1, -0.03 | 0, -0.01 | 0, 0.00 |
| 350.3 | Bu | 50, -5.92* | 15, -0.48 | 32, -2.75 | 3, -0.12 |
| 361.2 | Au | 70, -13.02 | 30, -1.07 | 0, 0.00 | 0, -0.01 |
| 361.9 | Bu | 66, -13.38 | 34, -1.17 | 0, -0.01 | 0, -0.01 |
| 364.3 | Au | 96, -21.23 | 4, -0.09 | 0, -0.03 | 0, -0.01 |
| 374.3 | Ag | 91, -20.51 | 7, -0.30 | 2, -0.19 | 0, 0.00 |
| 375.6 | Bg | 100, -21.40 | 0, 0.00 | 0, -0.02 | 0, 0.00 |
| 377.5 | Ag | 96, -20.46 | 3, -0.11 | 1, -0.11 | 0, 0.00 |
| 387.6 | Ag | 17, -3.54 | 75, -2.72 | 1, -0.09 | 7, -0.30 |
| 387.6 | Au | 89, -19.65 | 1, -0.02 | 10, -1.01 | 0, 0.00 |
| 414.5 | Bu | 92, -21.63 | 2, -0.09 | 5, -0.57 | 0, -0.01 |
| 416.6 | Bg | 86, -20.20 | 13, -0.53 | 1, -0.15 | 0, 0.00 |
| 427.1 | Bg | 80, -19.45 | 3, -0.14 | 16, -1.78 | 0, 0.00 |
| 428.0 | Au | 80, -19.39 | 3, -0.14 | 17, -1.87 | 0, 0.00 |
| 442.8 | Bu | 89, -22.70 | 3, -0.14 | 7, -0.76 | 1, -0.06 |
| 451.0 | Ag | 79, -20.09 | 14, -0.60 | 6, -0.67 | 1, -0.06 |
| 458.8 | Bu | 87, -22.42 | 10, -0.45 | 3, -0.33 | 0, 0.00 |
| 458.9 | Ag | 87, -22.09 | 13, -0.56 | 0, 0.00 | 0, -0.02 |
| 463.0 | Bg | 86, -22.66 | 12, -0.53 | 2, -0.20 | 0, 0.00 |
| 464.1 | Au | 86, -22.70 | 11, -0.51 | 2, -0.28 | 0, 0.00 |
| 492.3 | Bu | 80, -22.47 | 3, -0.12 | 14, -1.78 | 3, -0.16 |
| 497.0 | Ag | 96, -27.26 | 2, -0.09 | 1, -0.18 | 1, -0.03 |
| 505.4 | Bu | 95, -27.49 | 1, -0.05 | 0, -0.01 | 3, -0.18 |
| 558.5 | Ag | 93, -29.69 | 3, -0.16 | 4, -0.55 | 0, -0.01 |
| 560.7 | Bu | 95, -30.34 | 3, -0.16 | 2, -0.23 | 1, -0.03 |
| 568.8 | Ag | 94, -30.64 | 5, -0.26 | 0, -0.04 | 0, -0.03 |
| 588.2 | Bu | 96, -32.30 | 3, -0.16 | 1, -0.10 | 0, -0.02 |
| 591.0 | Ag | 94, -31.55 | 5, -0.26 | 1, -0.10 | 1, -0.05 |
| 629.2 | Bu | 86, -30.75 | 1, -0.06 | 0, -0.04 | 13, -0.84 |
| 637.9 | Ag | 86, -31.10 | 2, -0.12 | 0, -0.02 | 12, -0.82 |
| 669.3 | Bu | 82, -32.19* | 6, -0.44 | 2, -0.33 | 10, -0.68 |
| 673.2 | Bu | 89, -33.32* | 9, -0.54 | 1, -0.20 | 0, -0.03 |
| 679.3 | Ag | 94, -36.62 | 4, -0.26 | 1, -0.23 | 0, -0.02 |
| 727.8 | Ag | 88, -36.19 | 1, -0.08 | 0, -0.08 | 11, -0.83 |

For a small change of mass, or a mode that the element dominates, and unless the mode mixes with a near one of its own symmetry, a shift is close to ω[√(1 − s(1 − m/m′)) − 1], where m and m′ are the two masses and s is the element's share of the kinetic energy. That is exact for a diatomic molecule, and for any mode to first order in the change of mass. For the mode at 679 cm⁻¹ (Ag) with ¹⁸O that is 679.3 × [√(1 − 0.944 × 0.1111) − 1] = -36.62 cm⁻¹, against -36.62 from the whole matrix. The shifts are harmonic, and leave out the change of volume and the disorder of a mixture of isotopes.

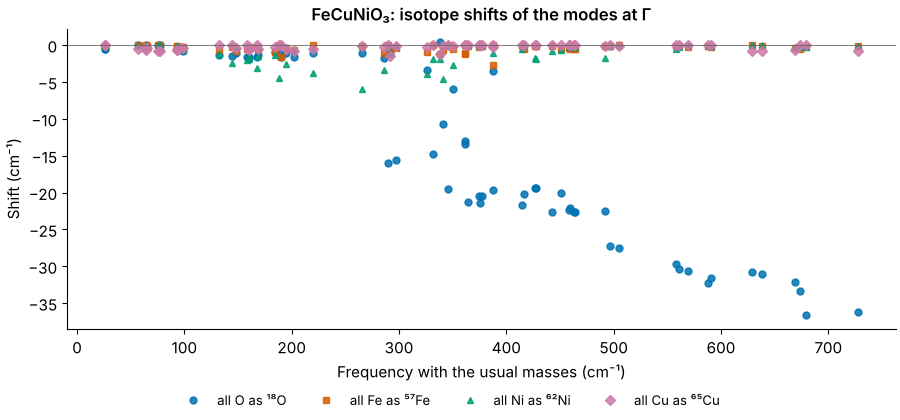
How far each real mode at Γ of ordering F1-5 (C2/m) moves when all atoms of one element are given another isotope's mass.
